# The orderings of SrCoCu3O4 on framework F2

The nominal charges in SrCoCu3O4 are Sr +2, Co +3, Cu +1 and O -2. This lists ways in which its elements can be arranged on one framework, each relaxed, atoms and cell together. These energies come from a learned interatomic potential, not from DFT, and are for static structures at zero pressure.

Framework F2 was taken from state S3. In its cell of 36 atoms, Co and Cu share sites, which gives 1820 arrangements. With the shared sites taken as alike it has space group P21/m, and 4 symmetry operations map the cell on itself. Symmetry leaves 924 distinct ones, and all were relaxed.

The mean cell, in Å and degrees: a 4.074, b 8.704, c 13.938, α 105.3, β 90.0, γ 90.0
Its other atoms, in fractional coordinates:
Sr 0.500 0.628 0.790
Sr 0.000 0.867 0.666
Sr 0.500 0.107 0.299
Sr 0.000 0.348 0.177
O 0.500 0.021 0.686
O 0.000 0.478 0.797
O 0.000 0.137 0.577
O 0.500 0.357 0.908
O 0.000 0.823 0.837
O 0.500 0.665 0.617
O 0.000 0.235 0.993
O 0.500 0.746 0.973
O 0.500 0.496 0.164
O 0.000 0.953 0.280
O 0.000 0.622 0.055
O 0.500 0.834 0.387
O 0.000 0.307 0.348
O 0.500 0.156 0.129
O 0.000 0.730 0.481
O 0.500 0.241 0.483
The shared sites:
1 0.500 0.125 0.584
2 0.000 0.374 0.902
3 0.500 0.456 0.550
4 0.000 0.029 0.912
5 0.500 0.188 0.795
6 0.000 0.308 0.690
7 0.000 0.748 0.958
8 0.500 0.724 0.492
9 0.500 0.608 0.063
10 0.000 0.845 0.380
11 0.500 0.952 0.053
12 0.000 0.516 0.416
13 0.500 0.665 0.273
14 0.000 0.788 0.170
15 0.000 0.244 0.472
16 0.500 0.239 0.010

Each line gives the elements on the shared sites in that order, the space group before relaxing if it isn't P1, the number of arrangements that symmetry makes the same as this one, the relaxed volume in Å³/atom, and the energy in meV per atom above the lowest state of SrCoCu3O4 that the search found. These are the 100 lowest of the 924, in no order.

Co Cu Cu Cu Cu Cu Cu Co Cu Cu Cu Cu Co Cu Co Cu, Pm, ×2, 13.29, +27.6
Co Co Cu Cu Cu Cu Cu Co Cu Cu Cu Cu Cu Cu Co Cu, Pm, ×2, 13.28, +15.1
Co Co Cu Cu Cu Co Cu Cu Co Cu Cu Cu Cu Cu Cu Cu, Pm, ×2, 13.25, +31.4
Cu Co Cu Cu Cu Cu Cu Cu Co Cu Cu Cu Cu Cu Co Co, Pm, ×2, 13.32, +5.4
Co Cu Cu Cu Cu Cu Cu Cu Co Cu Cu Cu Cu Co Cu Co, Pm, ×2, 13.30, +32.3
Cu Co Cu Cu Cu Cu Cu Co Co Cu Cu Cu Cu Cu Cu Co, Pm, ×2, 13.32, +5.5
Co Co Cu Cu Cu Cu Cu Cu Co Cu Co Cu Cu Cu Cu Cu, Pm, ×2, 13.27, +31.2
Co Cu Cu Cu Cu Cu Cu Cu Co Cu Cu Cu Cu Cu Co Co, Pm, ×2, 13.34, +11.3
Cu Cu Cu Cu Cu Cu Cu Co Co Co Cu Cu Cu Cu Cu Co, Pm, ×2, 13.29, +13.9
Cu Cu Cu Cu Cu Cu Cu Cu Co Co Cu Cu Cu Cu Co Co, Pm, ×2, 13.36, +11.1
Co Cu Cu Cu Cu Cu Cu Co Cu Co Cu Cu Cu Cu Co Cu, Pm, ×1, 13.34, +0.1
Co Co Cu Co Cu Cu Cu Cu Co Cu Cu Cu Cu Cu Cu Cu, Pm, ×2, 13.27, +31.1
Cu Co Cu Cu Co Cu Co Cu Co Cu Cu Cu Cu Cu Cu Cu, Pm, ×2, 13.26, +26.6
Co Cu Cu Cu Cu Cu Cu Co Co Cu Cu Cu Cu Cu Cu Co, Pm, ×2, 13.30, +14.1
Co Cu Co Cu Cu Cu Cu Co Cu Cu Cu Cu Cu Cu Co Cu, Pm, ×2, 13.25, +29.3
Cu Co Cu Cu Cu Cu Cu Cu Co Cu Cu Co Cu Cu Cu Co, Pm, ×2, 13.29, +29.5
Cu Cu Cu Cu Co Cu Cu Cu Co Cu Cu Cu Cu Cu Co Co, Pm, ×2, 13.29, +32.1
Co Cu Cu Cu Co Cu Cu Co Cu Cu Cu Cu Cu Cu Co Cu, Pm, ×2, 13.27, +31.5
Cu Cu Cu Cu Co Cu Cu Co Cu Co Cu Cu Cu Cu Co Cu, Pm, ×2, 13.34, +30.5
Co Cu Cu Cu Cu Cu Co Cu Cu Cu Cu Cu Cu Cu Co Co, Pm, ×2, 13.33, +15.9
Co Cu Cu Cu Cu Cu Co Co Cu Cu Cu Cu Cu Cu Cu Co, Pm, ×2, 13.34, +16.2
Co Cu Co Cu Cu Cu Cu Cu Co Co Cu Cu Cu Cu Cu Cu, Pm, ×2, 13.27, +31.2
Cu Co Cu Cu Co Cu Cu Cu Cu Cu Cu Cu Cu Cu Co Co, Pm, ×2, 13.26, +31.2
Cu Cu Cu Cu Cu Cu Co Cu Co Cu Cu Cu Cu Cu Co Co, Pm, ×2, 13.35, +7.5
Co Cu Cu Cu Cu Cu Co Co Cu Cu Cu Cu Cu Cu Co Cu, Pm, ×2, 13.35, +7.5
Cu Co Cu Cu Co Cu Cu Cu Co Co Cu Cu Cu Cu Cu Cu, Pm, ×2, 13.25, +32.0
Cu Co Cu Cu Co Cu Cu Co Cu Cu Cu Cu Cu Cu Cu Co, Pm, ×2, 13.26, +31.5
Co Cu Cu Cu Cu Cu Cu Cu Cu Co Cu Co Cu Cu Cu Co, Pm, ×2, 13.26, +30.9
Cu Cu Cu Cu Cu Cu Co Co Co Cu Cu Cu Cu Cu Cu Co, Pm, ×2, 13.35, +7.5
Co Co Cu Cu Cu Cu Cu Cu Co Co Cu Cu Cu Cu Cu Cu, Pm, ×1, 13.30, +9.5
Co Cu Cu Co Cu Cu Cu Co Cu Cu Cu Cu Cu Cu Co Cu, Pm, ×2, 13.31, +31.2
Cu Cu Cu Cu Cu Cu Cu Co Cu Co Cu Cu Co Cu Cu Co, Pm, ×2, 13.26, +31.5
Co Co Cu Cu Cu Cu Cu Cu Cu Cu Cu Cu Cu Cu Co Co, Pm, ×2, 13.31, +11.4
Cu Co Cu Cu Cu Cu Cu Co Co Cu Cu Cu Cu Cu Co Cu, P21/m, ×1, 13.29, +9.8
Co Co Cu Cu Cu Cu Cu Co Cu Cu Cu Cu Cu Cu Cu Co, Pm, ×2, 13.32, +11.6
Co Cu Cu Cu Cu Cu Cu Co Co Cu Cu Cu Cu Cu Co Cu, Pm, ×2, 13.28, +15.2
Co Cu Cu Cu Cu Cu Cu Co Cu Co Cu Cu Cu Cu Cu Co, Pm, ×2, 13.39, +16.1
Cu Cu Cu Cu Cu Cu Co Cu Co Cu Cu Co Cu Cu Cu Co, Pm, ×2, 13.32, +31.2
Co Cu Cu Cu Cu Cu Cu Co Cu Cu Co Cu Cu Cu Co Cu, Pm, ×2, 13.32, +31.3
Co Cu Cu Cu Cu Cu Cu Cu Cu Co Cu Cu Cu Cu Co Co, Pm, ×2, 13.32, +5.4
Co Cu Cu Cu Cu Co Cu Co Cu Cu Cu Cu Cu Cu Co Cu, Pm, ×2, 13.29, +26.9
Co Cu Cu Cu Cu Cu Cu Co Cu Cu Cu Co Cu Cu Co Cu, Pm, ×2, 13.24, +29.4
Cu Cu Cu Cu Cu Cu Co Cu Co Cu Co Cu Cu Cu Cu Co, Pm, ×2, 13.26, +29.3
Cu Co Co Cu Cu Cu Cu Cu Co Cu Cu Cu Cu Cu Cu Co, Pm, ×2, 13.29, +29.6
Cu Co Cu Cu Co Cu Cu Cu Co Cu Cu Cu Cu Cu Cu Co, Pm, ×2, 13.25, +25.9
Co Cu Cu Cu Cu Cu Co Co Co Cu Cu Cu Cu Cu Cu Cu, Pm, ×2, 13.33, +11.5
Co Cu Cu Cu Cu Cu Co Cu Co Cu Cu Cu Cu Cu Co Cu, Pm, ×2, 13.33, +11.4
Cu Cu Cu Cu Cu Co Co Cu Co Cu Cu Cu Cu Cu Cu Co, Pm, ×2, 13.34, +30.5
Cu Cu Cu Cu Cu Cu Co Co Cu Cu Cu Cu Cu Cu Co Co, Pm, ×1, 13.33, +16.1
Co Cu Cu Cu Cu Cu Co Cu Cu Co Cu Cu Cu Cu Cu Co, Pm, ×1, 13.38, +15.2
Co Cu Co Cu Cu Cu Cu Cu Cu Co Cu Cu Cu Cu Co Cu, Pm, ×2, 13.27, +26.1
Co Co Cu Cu Cu Cu Co Cu Cu Cu Cu Cu Cu Cu Cu Co, Pm, ×2, 13.37, +6.6
Cu Cu Cu Co Cu Cu Co Cu Co Cu Cu Cu Cu Cu Cu Co, Pm, ×2, 13.25, +29.4
Co Cu Cu Cu Co Cu Cu Cu Cu Co Cu Cu Cu Cu Co Cu, Pm, ×2, 13.30, +27.8
Co Cu Cu Cu Co Cu Cu Co Cu Co Cu Cu Cu Cu Cu Cu, Pm, ×2, 13.26, +31.7
Cu Cu Cu Cu Co Cu Cu Cu Co Co Cu Cu Cu Cu Cu Co, Pm, ×2, 13.32, +31.9
Co Cu Co Cu Cu Cu Cu Co Cu Co Cu Cu Cu Cu Cu Cu, Pm, ×2, 13.28, +25.9
Cu Co Cu Co Cu Cu Cu Co Co Cu Cu Cu Cu Cu Cu Cu, Pm, ×2, 13.26, +30.9
Cu Co Cu Cu Co Cu Co Cu Cu Cu Cu Cu Cu Cu Cu Co, Pm, ×2, 13.28, +26.9
Cu Co Cu Cu Cu Cu Cu Cu Co Cu Cu Cu Co Cu Cu Co, Pm, ×2, 13.26, +31.7
Cu Cu Cu Cu Cu Cu Cu Co Co Cu Cu Cu Cu Cu Co Co, Pm, ×2, 13.29, +13.8
Cu Co Cu Co Cu Cu Cu Cu Co Cu Cu Cu Cu Cu Co Cu, Pm, ×2, 13.26, +31.0
Co Cu Cu Cu Cu Cu Cu Cu Co Co Cu Cu Cu Cu Cu Co, Pm, ×2, 13.37, +10.4
Co Co Cu Cu Cu Cu Cu Cu Co Cu Cu Cu Cu Cu Cu Co, Pm, ×2, 13.33, +5.2
Co Cu Cu Cu Cu Cu Cu Cu Cu Co Cu Cu Co Cu Co Cu, Pm, ×2, 13.25, +26.6
Cu Co Cu Cu Cu Cu Cu Cu Co Co Cu Cu Cu Cu Cu Co, Pm, ×2, 13.34, +5.1
Co Cu Cu Cu Cu Cu Cu Co Cu Co Cu Cu Co Cu Cu Cu, Pm, ×2, 13.24, +25.9
Co Co Cu Cu Cu Co Cu Cu Cu Cu Cu Cu Cu Cu Cu Co, Pm, ×2, 13.27, +31.4
Co Cu Cu Co Cu Cu Cu Cu Cu Co Cu Cu Cu Cu Cu Co, Pm, ×2, 13.23, +32.0
Co Cu Cu Cu Cu Cu Cu Cu Co Co Cu Cu Cu Cu Co Cu, Pm, ×2, 13.34, +5.1
Co Cu Cu Cu Cu Cu Cu Cu Co Cu Co Cu Cu Cu Cu Co, Pm, ×2, 13.30, +32.4
Cu Co Cu Co Cu Cu Cu Cu Co Cu Cu Cu Cu Cu Cu Co, Pm, ×2, 13.27, +26.1
Co Cu Cu Cu Cu Co Cu Cu Co Cu Cu Cu Cu Cu Cu Co, Pm, ×2, 13.29, +31.9
Cu Co Cu Cu Co Cu Co Cu Cu Cu Cu Cu Cu Cu Co Cu, Pm, ×2, 13.29, +32.2
Cu Cu Cu Cu Cu Cu Cu Cu Co Co Co Cu Cu Cu Cu Co, Pm, ×2, 13.32, +32.0
Co Cu Cu Cu Cu Cu Cu Co Cu Cu Cu Cu Cu Cu Co Co, Pm, ×2, 13.35, +7.5
Co Cu Cu Cu Cu Cu Cu Co Co Co Cu Cu Cu Cu Cu Cu, Pm, ×2, 13.32, +5.2
Co Co Cu Cu Cu Cu Cu Co Co Cu Cu Cu Cu Cu Cu Cu, Pm, ×2, 13.28, +10.0
Co Cu Cu Co Cu Cu Cu Cu Cu Co Cu Cu Cu Cu Co Cu, Pm, ×2, 13.29, +29.6
Cu Cu Cu Cu Co Cu Co Cu Co Cu Cu Cu Cu Cu Cu Co, Pm, ×2, 13.30, +27.6
Cu Co Cu Cu Cu Cu Cu Cu Co Cu Co Cu Cu Cu Cu Co, Pm, ×2, 13.28, +25.9
Cu Cu Co Cu Cu Cu Co Cu Co Cu Cu Cu Cu Cu Cu Co, Pm, ×2, 13.32, +31.3
Co Co Cu Cu Cu Cu Cu Cu Cu Co Cu Cu Cu Cu Cu Co, Pm, ×2, 13.34, +10.8
Co Cu Cu Cu Cu Cu Cu Cu Cu Co Cu Cu Co Cu Cu Co, Pm, ×2, 13.23, +31.9
Cu Co Cu Cu Cu Cu Cu Co Cu Cu Cu Cu Cu Cu Co Co, Pm, ×2, 13.31, +11.7
Co Co Cu Cu Cu Cu Cu Cu Co Cu Cu Cu Cu Cu Co Cu, Pm, ×2, 13.28, +9.8
Co Cu Cu Co Cu Cu Cu Co Cu Co Cu Cu Cu Cu Cu Cu, Pm, ×2, 13.29, +29.5
Cu Co Cu Cu Cu Co Cu Cu Co Cu Cu Cu Cu Cu Cu Co, Pm, ×2, 13.30, +27.8
Cu Co Cu Cu Co Cu Cu Co Co Cu Cu Cu Cu Cu Cu Cu, Pm, ×2, 13.23, +31.9
Co Cu Cu Cu Cu Cu Cu Cu Co Co Cu Co Cu Cu Cu Cu, Pm, ×2, 13.27, +31.2
Co Cu Cu Cu Cu Cu Co Cu Co Cu Cu Cu Cu Cu Cu Co, Pm, ×2, 13.37, +6.8
Co Co Cu Cu Co Cu Cu Cu Cu Cu Cu Cu Cu Cu Cu Co, Pm, ×2, 13.26, +32.0
Cu Co Cu Cu Co Cu Cu Cu Co Cu Cu Cu Cu Cu Co Cu, Pm, ×2, 13.24, +31.6
Cu Co Co Cu Cu Cu Cu Cu Co Cu Cu Cu Cu Cu Co Cu, Pm, ×2, 13.23, +32.0
Cu Co Cu Cu Co Cu Cu Cu Cu Co Cu Cu Cu Cu Cu Co, Pm, ×2, 13.29, +31.2
Cu Cu Cu Cu Cu Cu Co Cu Co Cu Cu Cu Co Cu Cu Co, Pm, ×2, 13.26, +31.5
Cu Co Cu Cu Cu Cu Co Cu Co Cu Cu Cu Cu Cu Cu Co, P21/m, ×1, 13.34, +0.1
Co Cu Cu Cu Cu Cu Co Co Cu Cu Cu Cu Co Cu Cu Cu, Pm, ×2, 13.28, +32.1
Co Cu Co Cu Cu Cu Cu Co Co Cu Cu Cu Cu Cu Cu Cu, Pm, ×2, 13.30, +32.4
Co Cu Co Cu Cu Cu Cu Cu Cu Co Cu Cu Cu Cu Cu Co, Pm, ×2, 13.26, +31.0

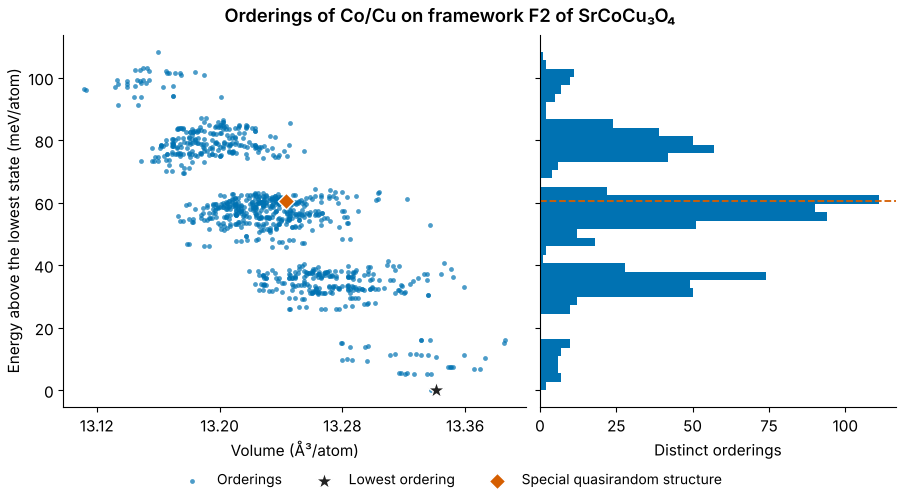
The 924 distinct orderings of Co/Cu in the 36-atom cell of framework F2 lie from +0.1 to +108.3 meV/atom once relaxed. The special quasirandom structure lies at +60.7. The mean over all arrangements is +56.8.
